# The vibrations under pressure: CsRbAgBrF2, polymorph F1

The nominal charges in CsRbAgBrF2 are Cs +1, Rb +1, Ag +1, Br -1 and F -1.

The state of this polymorph that was run is S1.

The modes are from r²SCAN+rVV10, in our DFT code.

Pressure shortens bonds and usually raises their frequencies, and a mode that falls instead may point to a coming distortion. The elastic constants and the atoms' shifts under strain, from strained cells, gave the cell and the atoms for a small pressure of each sign. Each of those cells then had its force constants calculated as the relaxed one had, by displacements of 0.015 Å in r²SCAN+rVV10, in our DFT code.

## The squeezed cell

Its vectors, as rows in Å, are:

```
 4.3515   0.0000   0.0000
 0.0000   6.5360   0.0000
 0.0000   0.0000  10.3482
```

It returned this stress in GPa, positive in tension:

```
-0.3035   0.0000   0.0000
 0.0000  -0.2918   0.0000
 0.0000   0.0000  -0.3039
```

So its pressure is +0.2986 GPa from the relaxed cell's 0.0012, at a volume -1.20% from it. The largest force left on an atom is 0.6 meV/Å. Its displaced cells returned these forces in eV/Å, with the shifts in Å:

```
at rest
F1 0.00000 -0.00033 0.00043
F2 0.00000 0.00033 0.00043
F3 0.00000 -0.00033 -0.00043
F4 0.00000 0.00033 -0.00043
Br1 0.00000 0.00000 0.00021
Br2 0.00000 0.00000 -0.00021
Rb1 0.00000 0.00000 -0.00001
Rb2 0.00000 0.00000 0.00001
Ag1 0.00000 0.00000 0.00024
Ag2 0.00000 0.00000 -0.00024
Cs1 0.00000 0.00000 -0.00063
Cs2 0.00000 0.00000 0.00063

F1 moved by 0.00831 0.01249 0.00000
F1 -0.01134 -0.04256 0.01966
F2 0.00017 0.01625 0.00262
F3 -0.00032 0.00240 0.00002
F4 0.00046 -0.00216 -0.00063
Br1 0.00019 0.00002 0.00084
Br2 0.00272 0.00185 -0.00403
Rb1 0.00050 0.00519 -0.00602
Rb2 0.00656 0.00655 0.00206
Ag1 -0.00209 0.00979 -0.01574
Ag2 -0.00004 -0.00004 0.00016
Cs1 0.00004 -0.00003 -0.00024
Cs2 0.00315 0.00272 0.00133

F1 moved by -0.00831 -0.01249 0.00000
F1 0.01117 0.04137 -0.01830
F2 -0.00017 -0.01555 -0.00175
F3 0.00032 -0.00305 -0.00086
F4 -0.00047 0.00282 -0.00024
Br1 -0.00020 -0.00002 -0.00043
Br2 -0.00262 -0.00186 0.00359
Rb1 -0.00045 -0.00539 0.00630
Rb2 -0.00596 -0.00615 -0.00178
Ag1 0.00183 -0.00925 0.01539
Ag2 0.00004 0.00004 -0.00063
Cs1 -0.00004 0.00004 -0.00103
Cs2 -0.00345 -0.00298 -0.00027

F1 moved by 0.00000 0.00000 0.01500
F1 0.00000 0.02206 -0.05040
F2 0.00000 -0.00229 -0.01175
F3 0.00000 -0.00087 0.00400
F4 0.00000 0.00009 0.00640
Br1 0.00000 -0.00015 0.00392
Br2 0.00000 -0.00335 0.00716
Rb1 0.00000 -0.00683 0.01166
Rb2 0.00000 0.00052 0.00770
Ag1 0.00000 -0.01182 0.02527
Ag2 0.00000 0.00050 -0.00569
Cs1 0.00000 -0.00066 -0.00686
Cs2 0.00000 0.00279 0.00858

F1 moved by 0.00000 0.00000 -0.01500
F1 0.00000 -0.02357 0.05201
F2 0.00000 0.00296 0.01262
F3 0.00000 0.00019 -0.00488
F4 0.00000 0.00056 -0.00725
Br1 0.00000 0.00015 -0.00348
Br2 0.00000 0.00341 -0.00767
Rb1 0.00000 0.00622 -0.01097
Rb2 0.00000 -0.00043 -0.00764
Ag1 0.00000 0.01330 -0.02610
Ag2 0.00000 -0.00050 0.00519
Cs1 0.00000 0.00066 0.00556
Cs2 0.00000 -0.00295 -0.00739

Br1 moved by 0.00502 0.00755 0.01195
F1 0.00012 0.00030 0.00331
F2 0.00012 -0.00028 0.00346
F3 0.00160 0.00443 0.00716
F4 0.00160 -0.00220 0.00379
Br1 -0.02837 -0.00733 -0.04455
Br2 0.00140 0.00381 -0.00151
Rb1 0.00023 0.00025 -0.00304
Rb2 0.00001 -0.00011 -0.00294
Ag1 0.00000 0.00002 -0.00059
Ag2 0.02081 -0.00256 0.02172
Cs1 0.00019 0.00404 0.00339
Cs2 0.00228 -0.00037 0.00982

Br1 moved by -0.00502 -0.00755 -0.01195
F1 -0.00012 -0.00094 -0.00244
F2 -0.00012 0.00091 -0.00259
F3 -0.00163 -0.00511 -0.00806
F4 -0.00163 0.00284 -0.00463
Br1 0.03019 0.00725 0.04538
Br2 -0.00137 -0.00369 0.00108
Rb1 -0.00023 -0.00025 0.00293
Rb2 -0.00001 0.00011 0.00295
Ag1 0.00000 -0.00001 0.00108
Ag2 -0.02281 0.00288 -0.02276
Cs1 -0.00018 -0.00430 -0.00476
Cs2 -0.00209 0.00031 -0.00818

Rb1 moved by 0.00502 0.00755 0.01195
F1 0.00030 -0.00297 0.00612
F2 0.00032 0.00899 0.01217
F3 0.00375 0.00165 0.00547
F4 0.00398 0.00618 0.00601
Br1 0.00023 0.00025 -0.00274
Br2 0.00001 -0.00011 -0.00315
Rb1 -0.01169 -0.02208 -0.04288
Rb2 0.00103 0.00620 -0.00373
Ag1 0.00000 0.00137 0.00439
Ag2 0.00189 -0.00301 0.00833
Cs1 -0.00049 0.00494 0.00173
Cs2 0.00066 -0.00141 0.00828

Rb1 moved by -0.00502 -0.00755 -0.01195
F1 -0.00028 0.00243 -0.00533
F2 -0.00025 -0.00922 -0.01243
F3 -0.00381 -0.00235 -0.00627
F4 -0.00359 -0.00516 -0.00670
Br1 -0.00023 -0.00025 0.00323
Br2 -0.00001 0.00011 0.00274
Rb1 0.01118 0.02253 0.04366
Rb2 -0.00104 -0.00629 0.00379
Ag1 0.00001 -0.00139 -0.00392
Ag2 -0.00176 0.00295 -0.00869
Cs1 0.00047 -0.00481 -0.00299
Cs2 -0.00069 0.00146 -0.00708

Ag1 moved by 0.00502 0.00755 0.01195
F1 -0.00120 -0.00963 0.01455
F2 -0.00129 0.02204 0.02830
F3 -0.00002 -0.00073 -0.00502
F4 -0.00002 0.00067 -0.00451
Br1 0.00000 0.00002 -0.00063
Br2 0.02081 -0.00263 0.02173
Rb1 -0.00001 0.00139 0.00415
Rb2 0.00189 -0.00302 0.00860
Ag1 -0.02072 -0.01358 -0.06830
Ag2 -0.00002 0.00008 0.00279
Cs1 -0.00004 -0.00010 0.00396
Cs2 0.00063 0.00549 -0.00562

Ag1 moved by -0.00502 -0.00755 -0.01195
F1 0.00116 0.00866 -0.01373
F2 0.00108 -0.01931 -0.02529
F3 0.00002 0.00008 0.00415
F4 0.00002 -0.00002 0.00365
Br1 0.00000 -0.00002 0.00104
Br2 -0.02281 0.00281 -0.02275
Rb1 0.00000 -0.00136 -0.00416
Rb2 -0.00176 0.00294 -0.00843
Ag1 0.02284 0.01169 0.06713
Ag2 0.00002 -0.00008 -0.00326
Cs1 0.00004 0.00010 -0.00525
Cs2 -0.00063 -0.00548 0.00690

Cs1 moved by 0.00502 0.00755 0.01195
F1 0.00003 0.00003 -0.00484
F2 0.00003 -0.00007 -0.00419
F3 0.00197 0.00067 0.00448
F4 0.00186 0.00265 0.00726
Br1 0.00018 0.00430 0.00435
Br2 0.00228 -0.00036 0.00898
Rb1 -0.00047 0.00480 0.00234
Rb2 0.00066 -0.00142 0.00767
Ag1 -0.00004 -0.00010 0.00486
Ag2 0.00063 0.00549 -0.00651
Cs1 -0.00714 -0.01609 -0.02757
Cs2 0.00000 0.00010 0.00318

Cs1 moved by -0.00502 -0.00755 -0.01195
F1 -0.00003 -0.00067 0.00572
F2 -0.00002 0.00072 0.00504
F3 -0.00201 -0.00124 -0.00535
F4 -0.00213 -0.00233 -0.00834
Br1 -0.00020 -0.00404 -0.00381
Br2 -0.00209 0.00032 -0.00902
Rb1 0.00049 -0.00494 -0.00238
Rb2 -0.00069 0.00145 -0.00769
Ag1 0.00003 0.00010 -0.00436
Ag2 -0.00062 -0.00548 0.00601
Cs1 0.00728 0.01622 0.02610
Cs2 0.00000 -0.00010 -0.00191
```

## The stretched cell

Its vectors, as rows in Å, are:

```
 4.3515   0.0000   0.0000
 0.0000   6.6055   0.0000
 0.0000   0.0000  10.4880
```

It returned this stress in GPa, positive in tension:

```
0.2755  0.0000  0.0000
0.0000  0.2872  0.0000
0.0000  0.0000  0.2751
```

So its pressure is -0.2805 GPa from the relaxed cell's 0.0012, at a volume +1.20% from it. The largest force left on an atom is 0.7 meV/Å. Its displaced cells returned these forces in eV/Å, with the shifts in Å:

```
at rest
F1 0.00000 -0.00033 0.00042
F2 0.00000 0.00033 0.00042
F3 0.00000 -0.00033 -0.00042
F4 0.00000 0.00033 -0.00042
Br1 0.00000 0.00000 0.00018
Br2 0.00000 0.00000 -0.00018
Rb1 0.00000 0.00000 -0.00003
Rb2 0.00000 0.00000 0.00003
Ag1 0.00000 0.00000 0.00019
Ag2 0.00000 0.00000 -0.00019
Cs1 0.00000 0.00000 -0.00068
Cs2 0.00000 0.00000 0.00068

F1 moved by 0.00825 0.01253 0.00000
F1 -0.00985 -0.04063 0.01933
F2 0.00010 0.01587 0.00269
F3 -0.00029 0.00237 -0.00003
F4 0.00044 -0.00213 -0.00068
Br1 0.00017 0.00003 0.00078
Br2 0.00267 0.00187 -0.00404
Rb1 0.00056 0.00470 -0.00520
Rb2 0.00565 0.00610 0.00175
Ag1 -0.00196 0.00972 -0.01542
Ag2 -0.00004 -0.00005 0.00021
Cs1 0.00003 -0.00003 -0.00023
Cs2 0.00251 0.00216 0.00083

F1 moved by -0.00825 -0.01253 0.00000
F1 0.00969 0.03941 -0.01797
F2 -0.00010 -0.01516 -0.00184
F3 0.00029 -0.00303 -0.00081
F4 -0.00045 0.00280 -0.00018
Br1 -0.00017 -0.00003 -0.00042
Br2 -0.00258 -0.00187 0.00365
Rb1 -0.00051 -0.00488 0.00542
Rb2 -0.00511 -0.00573 -0.00145
Ag1 0.00171 -0.00916 0.01497
Ag2 0.00004 0.00004 -0.00060
Cs1 -0.00003 0.00003 -0.00112
Cs2 -0.00277 -0.00240 0.00034

F1 moved by 0.00000 0.00000 0.01500
F1 0.00000 0.02158 -0.04830
F2 0.00000 -0.00237 -0.01158
F3 0.00000 -0.00081 0.00398
F4 0.00000 0.00004 0.00639
Br1 0.00000 -0.00015 0.00391
Br2 0.00000 -0.00333 0.00710
Rb1 0.00000 -0.00580 0.01049
Rb2 0.00000 0.00007 0.00770
Ag1 0.00000 -0.01134 0.02437
Ag2 0.00000 0.00051 -0.00556
Cs1 0.00000 -0.00063 -0.00678
Cs2 0.00000 0.00223 0.00826

F1 moved by 0.00000 0.00000 -0.01500
F1 0.00000 -0.02311 0.04986
F2 0.00000 0.00305 0.01243
F3 0.00000 0.00012 -0.00485
F4 0.00000 0.00063 -0.00723
Br1 0.00000 0.00015 -0.00352
Br2 0.00000 0.00339 -0.00756
Rb1 0.00000 0.00524 -0.00989
Rb2 0.00000 0.00002 -0.00759
Ag1 0.00000 0.01278 -0.02522
Ag2 0.00000 -0.00051 0.00516
Cs1 0.00000 0.00063 0.00540
Cs2 0.00000 -0.00238 -0.00700

Br1 moved by 0.00497 0.00754 0.01198
F1 0.00010 0.00027 0.00332
F2 0.00011 -0.00024 0.00347
F3 0.00156 0.00445 0.00710
F4 0.00156 -0.00222 0.00375
Br1 -0.02597 -0.00691 -0.04246
Br2 0.00119 0.00322 -0.00125
Rb1 0.00022 0.00027 -0.00320
Rb2 0.00001 -0.00012 -0.00294
Ag1 0.00000 -0.00003 -0.00078
Ag2 0.01917 -0.00224 0.02140
Cs1 0.00018 0.00379 0.00326
Cs2 0.00186 -0.00023 0.00832

Br1 moved by -0.00497 -0.00754 -0.01198
F1 -0.00010 -0.00092 -0.00246
F2 -0.00010 0.00088 -0.00261
F3 -0.00160 -0.00515 -0.00798
F4 -0.00160 0.00287 -0.00457
Br1 0.02774 0.00683 0.04325
Br2 -0.00116 -0.00312 0.00087
Rb1 -0.00023 -0.00027 0.00305
Rb2 -0.00001 0.00012 0.00298
Ag1 0.00000 0.00004 0.00117
Ag2 -0.02107 0.00255 -0.02235
Cs1 -0.00017 -0.00404 -0.00471
Cs2 -0.00171 0.00019 -0.00664

Rb1 moved by 0.00497 0.00754 0.01198
F1 0.00033 -0.00247 0.00575
F2 0.00035 0.00789 0.01082
F3 0.00321 0.00168 0.00569
F4 0.00342 0.00560 0.00578
Br1 0.00022 0.00027 -0.00291
Br2 0.00001 -0.00012 -0.00315
Rb1 -0.01045 -0.02044 -0.04025
Rb2 0.00096 0.00615 -0.00380
Ag1 0.00000 0.00140 0.00427
Ag2 0.00177 -0.00304 0.00811
Cs1 -0.00042 0.00444 0.00159
Cs2 0.00059 -0.00136 0.00809

Rb1 moved by -0.00497 -0.00754 -0.01198
F1 -0.00031 0.00191 -0.00497
F2 -0.00029 -0.00805 -0.01102
F3 -0.00326 -0.00239 -0.00649
F4 -0.00306 -0.00458 -0.00645
Br1 -0.00022 -0.00027 0.00334
Br2 -0.00001 0.00012 0.00278
Rb1 0.00998 0.02086 0.04092
Rb2 -0.00097 -0.00623 0.00390
Ag1 0.00000 -0.00142 -0.00389
Ag2 -0.00165 0.00298 -0.00839
Cs1 0.00040 -0.00433 -0.00294
Cs2 -0.00061 0.00141 -0.00680

Ag1 moved by 0.00497 0.00754 0.01198
F1 -0.00112 -0.00933 0.01412
F2 -0.00121 0.02159 0.02734
F3 -0.00002 -0.00074 -0.00496
F4 -0.00002 0.00069 -0.00445
Br1 0.00000 -0.00004 -0.00079
Br2 0.01917 -0.00231 0.02139
Rb1 0.00000 0.00143 0.00405
Rb2 0.00177 -0.00305 0.00835
Ag1 -0.01910 -0.01355 -0.06609
Ag2 -0.00002 0.00008 0.00279
Cs1 -0.00002 -0.00009 0.00377
Cs2 0.00057 0.00531 -0.00552

Ag1 moved by -0.00497 -0.00754 -0.01198
F1 0.00108 0.00836 -0.01333
F2 0.00101 -0.01887 -0.02440
F3 0.00002 0.00008 0.00411
F4 0.00002 -0.00003 0.00360
Br1 0.00000 0.00004 0.00116
Br2 -0.02107 0.00248 -0.02236
Rb1 0.00000 -0.00139 -0.00410
Rb2 -0.00165 0.00296 -0.00815
Ag1 0.02111 0.01168 0.06490
Ag2 0.00002 -0.00008 -0.00317
Cs1 0.00002 0.00009 -0.00514
Cs2 -0.00057 -0.00531 0.00688

Cs1 moved by 0.00497 0.00754 0.01198
F1 0.00002 0.00008 -0.00475
F2 0.00002 -0.00012 -0.00412
F3 0.00157 0.00085 0.00450
F4 0.00147 0.00178 0.00672
Br1 0.00017 0.00404 0.00423
Br2 0.00187 -0.00023 0.00747
Rb1 -0.00040 0.00433 0.00222
Rb2 0.00058 -0.00137 0.00746
Ag1 -0.00003 -0.00009 0.00465
Ag2 0.00058 0.00531 -0.00641
Cs1 -0.00587 -0.01469 -0.02513
Cs2 0.00000 0.00010 0.00316

Cs1 moved by -0.00497 -0.00754 -0.01198
F1 -0.00002 -0.00074 0.00561
F2 -0.00002 0.00077 0.00497
F3 -0.00160 -0.00143 -0.00536
F4 -0.00171 -0.00144 -0.00779
Br1 -0.00019 -0.00379 -0.00375
Br2 -0.00170 0.00019 -0.00749
Rb1 0.00042 -0.00445 -0.00230
Rb2 -0.00061 0.00140 -0.00743
Ag1 0.00002 0.00009 -0.00425
Ag2 -0.00057 -0.00531 0.00599
Cs1 0.00600 0.01479 0.02361
Cs2 0.00000 -0.00010 -0.00180
```

## The modes' shifts

Each relaxed mode's eigenvector was applied to the two cells' dynamical matrices, which gives its frequency in each to first order and keeps the modes paired. The bulk modulus from the two cells is 0.5790/0.02400 = 24.1 GPa. For the highest mode the slope is (310.59 − 305.79)/0.5790 = 8.29 cm⁻¹ per GPa, and its Grüneisen parameter, the modulus times the slope over the frequency, is 24.1 × 8.29/308.2 = 0.65. An error bar is half the difference between the slopes from squeezing and from stretching, so it holds both the noise and the curvature.

| cm⁻¹ | Symmetry | Squeezed | Stretched | Slope (cm⁻¹ per GPa) | Grüneisen parameter | Kinetic energy and motion |
| --- | --- | --- | --- | --- | --- | --- |
| 35.05 | B3g | 35.60 | 34.52 | 1.85 ± 0.04 | 1.27 | Ag 59%, Cs 35% |
| 35.44 | B2u | 34.43 | 36.38 | -3.37 ± 0.04 | -2.29 | Br 70%, Ag 27% |
| 42.17 | B2g | 43.27 | 41.11 | 3.74 ± 0.06 | 2.14 | Ag 55%, Br 27% |
| 46.85 | B2g | 48.47 | 45.27 | 5.52 ± 0.09 | 2.85 | Cs 79% |
| 50.23 | B3g | 50.00 | 50.46 | -0.79 ± 0.01 | -0.38 | Cs 31%, Ag 29%, Br 27% |
| 51.24 | B3u | 52.36 | 50.17 | 3.78 ± 0.01 | 1.78 | Ag 41%, Cs 29%, Br 17% |
| 55.77 | Ag | 56.53 | 55.00 | 2.64 ± 0.08 | 1.14 | Cs 63%, Ag 19%, Br 15% |
| 62.03 | B3u | 64.27 | 59.82 | 7.68 ± 0.19 | 2.99 | Rb 54%, Cs 39% |
| 64.31 | B2u | 65.33 | 63.31 | 3.48 ± 0.07 | 1.31 | Rb 47%, Ag 38% |
| 68.70 | Ag | 70.53 | 66.90 | 6.26 ± 0.12 | 2.20 | Ag 36%, Cs 32%, Br 24% |
| 70.65 | B1u | 72.36 | 68.98 | 5.85 ± 0.13 | 2.00 | Cs 67%, Ag 23% |
| 71.48 | B2g | 72.64 | 70.36 | 3.95 ± 0.06 | 1.33 | Rb 73% |
| 73.06 | B3g | 74.40 | 71.77 | 4.55 ± 0.06 | 1.50 | Br 69% |
| 75.65 | B2u | 77.26 | 74.08 | 5.50 ± 0.11 | 1.76 | Cs 68%, Rb 17% |
| 98.17 | Ag | 99.80 | 96.58 | 5.55 ± 0.13 | 1.36 | Rb 94% |
| 101.22 | B1u | 102.95 | 99.52 | 5.92 ± 0.13 | 1.41 | Rb 56%, Br 40% |
| 105.87 | B3g | 107.78 | 104.01 | 6.51 ± 0.15 | 1.48 | Rb 47%, F 27%, Cs 20% |
| 121.33 | B2u | 124.42 | 118.19 | 10.76 ± 0.45 | 2.14 | F 85% |
| 126.91 | B3g | 130.05 | 123.75 | 10.88 ± 0.40 | 2.07 | F 64%, Rb 34% |
| 130.58 | Au | 135.38 | 125.85 | 16.46 ± 0.38 | 3.04 | F 100% |
| 130.99 | Ag | 132.08 | 129.90 | 3.76 ± 0.11 | 0.69 | Br 60%, Ag 37% |
| 139.24 | B1u | 140.82 | 137.69 | 5.40 ± 0.13 | 0.94 | Ag 47%, Br 36% |
| 140.28 | B1g | 144.99 | 135.67 | 16.10 ± 0.35 | 2.77 | F 100% |
| 140.77 | B3u | 145.39 | 136.22 | 15.83 ± 0.38 | 2.71 | F 63%, Rb 17% |
| 141.13 | B2g | 146.02 | 136.30 | 16.77 ± 0.41 | 2.87 | F 68%, Rb 16% |
| 170.51 | B3u | 173.70 | 167.37 | 10.94 ± 0.27 | 1.55 | Br 53%, Ag 29%, F 16% |
| 172.84 | B2g | 176.18 | 169.56 | 11.43 ± 0.27 | 1.59 | Br 58%, Ag 28% |
| 191.40 | B1u | 194.07 | 188.73 | 9.22 ± 0.29 | 1.16 | F 88% |
| 203.01 | Ag | 206.07 | 199.96 | 10.54 ± 0.31 | 1.25 | F 96% |
| 230.80 | B2u | 233.62 | 227.97 | 9.75 ± 0.32 | 1.02 | F 93%; stretches Ag–F |
| 237.18 | B3g | 239.77 | 234.57 | 8.98 ± 0.31 | 0.91 | F 96%; stretches Ag–F |
| 300.90 | B1u | 303.70 | 298.13 | 9.63 ± 0.25 | 0.77 | F 95%; stretches Ag–F |
| 308.19 | Ag | 310.59 | 305.79 | 8.29 ± 0.26 | 0.65 | F 93%; stretches Ag–F |

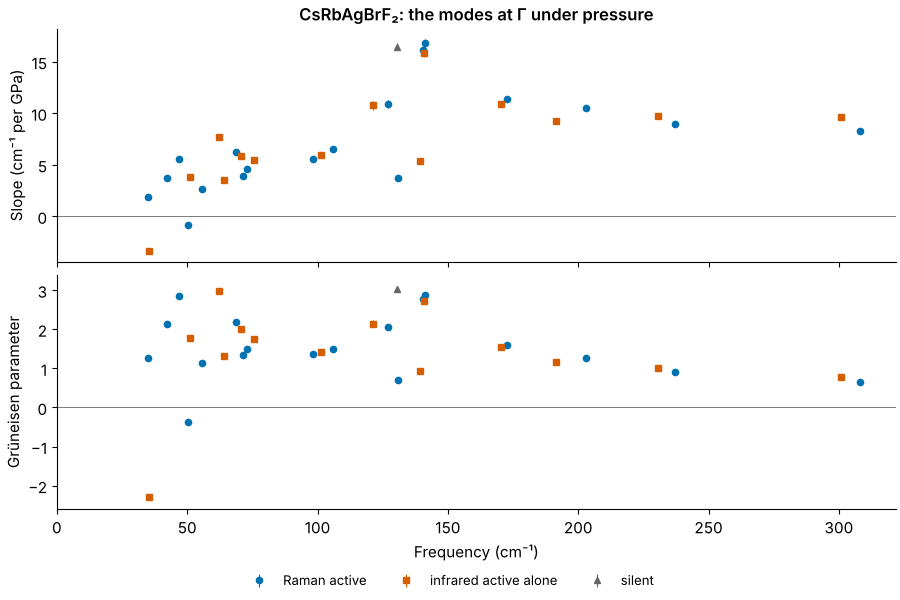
The slope with pressure (top) and the Grüneisen parameter (bottom) of each mode at Γ of polymorph F1 of CsRbAgBrF2. An error bar is half the difference between the slopes from squeezing and from stretching.

The error bars are numerical, and rounded up. They leave out the functional's own error, which is usually the larger, and all effects of temperature.

```
Our DFT code, r²SCAN+rVV10, the forces in the squeezed cell: 12 atoms (Pmmn at rest), 5×4×3 k-points, 500 eV, 36 s (median of 13 runs) on 16 CPU threads (Intel(R) Xeon(R) Processor @ 2.30GHz)
Our DFT code, r²SCAN+rVV10, the forces in the stretched cell: 12 atoms (Pmmn at rest), 5×4×3 k-points, 500 eV, 21 s (median of 13 runs) on 16 CPU threads (Intel(R) Xeon(R) Processor @ 2.30GHz)
```
